# Isotope shifts of the vibrations: ZrBClO3, polymorph S1

The nominal charges in ZrBClO3 are Zr +4, B +3, Cl -1 and O -2.

The modes are from r²SCAN+rVV10, in our DFT code.

Changing an isotope changes the masses and leaves the force constants alone, so the shifts show which atoms each line belongs to. The dynamical matrix was built again from the force constants that were calculated for the vibrations at Γ, with each of the elements below in turn given another mass, and modes were paired by the overlap of their eigenvectors. A star marks a pair whose squared overlap is under 0.7, where the new mass mixes neighbouring modes and the shift means little. The masses are physical constants.

| Element | Usual mass (amu) | Substituted mass (amu) |
| --- | --- | --- |
| B | 10.810 | 10.013 |
| O | 15.999 | 17.999 |
| Cl | 35.450 | 36.966 |

| cm⁻¹ | Symmetry | B's share (%), and shift with ¹⁰B (cm⁻¹) | O's share (%), and shift with ¹⁸O (cm⁻¹) | Cl's share (%), and shift with ³⁷Cl (cm⁻¹) |
| --- | --- | --- | --- | --- |
| 93.7 | Au | 5, 0.18 | 24, -1.41 | 0, 0.00 |
| 99.9 | B2u | 2, 0.06 | 40, -2.49 | 54, -1.13 |
| 100.7 | Ag | 14, 0.51 | 52, -3.15 | 1, -0.03 |
| 101.6 | B2g | 3, 0.11 | 15, -0.95 | 61, -1.31 |
| 104.7 | Au | 0, 0.00 | 5, -0.36 | 94, -2.03 |
| 110.6 | B3g | 0, 0.01 | 9, -0.66 | 90, -2.08 |
| 111.8 | B1g | 0, 0.01 | 5, -0.34 | 94, -2.18 |
| 117.2 | B1u | 3, 0.12 | 11, -0.80 | 55, -1.36 |
| 123.0 | Ag | 0, 0.00 | 0, -0.02 | 95, -2.43 |
| 123.6 | B3u | 1, 0.03 | 2, -0.19 | 86, -2.20 |
| 141.5 | B2g | 1, 0.03 | 87, -7.10 | 9, -0.26 |
| 157.5 | B3u | 9, 0.53 | 53, -5.01 | 3, -0.11 |
| 159.9 | Ag | 5, 0.28 | 21, -1.97 | 6, -0.19 |
| 163.0 | B2u | 0, 0.00 | 57, -5.16 | 25, -0.84 |
| 166.1 | B3g | 4, 0.26 | 73, -7.08 | 7, -0.24 |
| 169.7 | B2g | 3, 0.18 | 9, -0.93 | 30, -1.07 |
| 172.2 | B1u | 1, 0.08 | 49, -6.86 | 23, -0.87 |
| 176.6 | B1u | 7, 0.49 | 54, -3.77 | 27, -0.94 |
| 183.3 | B1g | 0, 0.03 | 97, -10.13 | 3, -0.10 |
| 213.1 | B2g | 10, 0.76 | 23, -3.23 | 18, -0.80 |
| 214.2 | Au | 1, 0.08 | 94, -11.51 | 2, -0.08 |
| 215.6 | Ag | 0, 0.02 | 22, -3.28 | 72, -3.28 |
| 216.0 | B3g | 6, 0.46 | 58, -7.36 | 1, -0.05 |
| 221.7 | B3u | 1, 0.04 | 15, -2.43 | 68, -3.20 |
| 229.2 | B1g | 10, 0.87 | 18, -2.69 | 2, -0.11 |
| 244.9 | B1u | 3, 0.30 | 17, -2.33 | 70, -3.54 |
| 254.5 | Au | 0, 0.03 | 89, -12.95 | 4, -0.21 |
| 259.1 | Ag | 3, 0.26 | 19, -3.05 | 3, -0.14 |
| 260.3 | B2g | 1, 0.09 | 8, -1.30 | 78, -4.22 |
| 267.6 | B3u | 10, 0.99 | 62, -9.51 | 21, -1.11 |
| 268.1 | B2g | 11, 1.12 | 41, -5.84 | 3, -0.12 |
| 270.0 | Ag | 3, 0.30 | 74, -10.58 | 23, -1.22 |
| 291.4 | B1g | 2, 0.16 | 87, -14.44 | 0, 0.00 |
| 291.8 | B2u | 2, 0.21 | 85, -14.42 | 0, -0.01 |
| 304.2 | B3g | 0, 0.00 | 67, -11.47 | 0, -0.03 |
| 306.5 | B3u | 1, 0.06 | 40, -6.60 | 1, -0.05 |
| 320.5 | B1u | 8, 1.00 | 41, -7.44 | 0, -0.01 |
| 354.4 | B2u | 5, 0.69 | 79, -15.83 | 1, -0.11 |
| 357.9 | B1g | 6, 0.77 | 81, -16.60 | 1, -0.08 |
| 363.4 | B3g | 7, 0.88 | 82, -16.91 | 1, -0.07 |
| 365.0 | Au | 10, 1.35 | 73, -15.36 | 0, -0.02 |
| 407.0 | B3u | 6, 0.90 | 74, -17.14 | 1, -0.10 |
| 428.2 | Ag | 6, 0.96 | 86, -21.18 | 0, -0.01 |
| 465.4 | B2g | 8, 1.42 | 85, -22.96 | 0, -0.04 |
| 466.6 | B1u | 7, 1.12 | 71, -19.04 | 5, -0.51 |
| 557.6 | Au | 12, 2.42 | 86, -27.70 | 0, 0.00 |
| 566.2 | B2u | 14, 2.85 | 85, -27.68 | 0, -0.01 |
| 608.3 | B1g | 14, 3.21 | 81, -28.38 | 0, -0.01 |
| 609.7 | B3g | 16, 3.63 | 80, -28.21 | 0, -0.01 |
| 650.7 | Ag | 76, 19.29 | 23, -8.57 | 0, 0.00 |
| 654.3 | B3u | 77, 19.68 | 22, -8.08 | 0, -0.01 |
| 655.3 | B1u | 70, 17.56 | 30, -11.84 | 0, -0.01 |
| 667.2 | B2g | 68, 17.43 | 31, -12.47 | 0, -0.01 |
| 735.5 | B2g | 25, 7.33 | 72, -29.94 | 0, -0.03 |
| 736.2 | Ag | 19, 5.32 | 79, -33.38 | 0, -0.01 |
| 741.3 | B1u | 18, 5.36 | 79, -32.93 | 0, -0.02 |
| 779.1 | B3u | 19, 5.50 | 78, -35.47 | 0, -0.01 |
| 1066.3 | B3u | 1, 0.27 | 98, -59.86 | 0, 0.00 |
| 1075.2 | B1u | 3, 1.29 | 96, -59.24 | 0, -0.01 |
| 1075.7 | B2g | 1, 0.41 | 98, -60.56 | 0, 0.00 |
| 1086.9 | Ag | 1, 0.36 | 99, -61.35 | 0, 0.00 |
| 1153.5 | B2u | 72, 32.56 | 28, -18.04 | 0, 0.00 |
| 1157.6 | Au | 72, 32.76 | 28, -17.99 | 0, 0.00 |
| 1199.1 | B3g | 67, 31.84 | 32, -21.29 | 0, 0.00 |
| 1204.2 | B1g | 68, 32.07 | 32, -21.21 | 0, 0.00 |
| 1367.6 | Ag | 73, 39.67 | 26, -19.67 | 0, 0.00 |
| 1386.8 | B1u | 73, 40.23 | 26, -19.89 | 0, -0.01 |
| 1410.7 | B3u | 71, 39.52 | 29, -22.30 | 0, 0.00 |
| 1509.6 | B2g | 69, 41.36 | 30, -25.17 | 0, -0.05 |

For a small change of mass, or a mode that the element dominates, and unless the mode mixes with a near one of its own symmetry, a shift is close to ω[√(1 − s(1 − m/m′)) − 1], where m and m′ are the two masses and s is the element's share of the kinetic energy. That is exact for a diatomic molecule, and for any mode to first order in the change of mass. For the mode at 1087 cm⁻¹ (Ag) with ¹⁸O that is 1086.9 × [√(1 − 0.986 × 0.1111) − 1] = -61.27 cm⁻¹, against -61.35 from the whole matrix. The shifts are harmonic, and leave out the change of volume and the disorder of a mixture of isotopes.

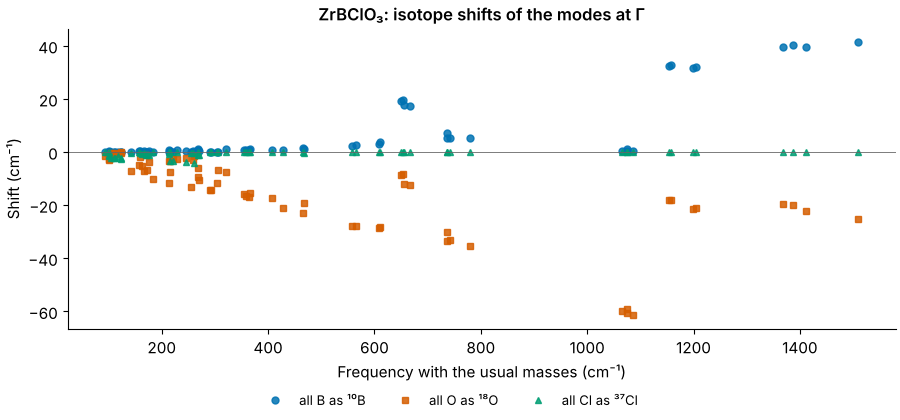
How far each real mode at Γ of polymorph S1 of ZrBClO3 moves when all atoms of one element are given another isotope's mass.
